# X-ray absorption at the K edges: USb3Ir2, polymorph F1

USb3Ir2 is treated as an alloy, with no charges.

At a K edge an X-ray lifts a 1s electron into the empty states that have p character at the same atom. The edge's place follows the atom's charge, and its shape the neighbours' arrangement, so it is a fingerprint of the site that needs no long-range order. An electron-loss spectrum at small angles has the same shape.

The hole pulls those states down, so it is put in. For each absorbing site a supercell is converged in r²SCAN at a cutoff of 450 eV, with the atoms held and one electron taken from that atom's 1s shell. With that density held, many more bands are found on a mesh at least as fine, and VASP sums the dipole transitions into the imaginary permittivity ε₂. It prints that multiplied by the factor CH_AMPLIFICATION, and the cross-section is σ = ωε₂V/c, with V the supercell's volume.

A transition's energy is the cost of making the hole, plus the empty level's own energy, which in a metal is counted from the Fermi level. That holds a constant of the absorber's PAW file, so only differences between crystals have meaning. The absorbing atom can have a fuller PAW file than the others, with its hole or without, so one supercell's energy and count of electrons can differ from one absorbing element to the next. The holes are made on sites that are picked to differ in the ground state's core levels and in neighbours, and each stands for the sites that are most like it in both. Quadrupole transitions, spin–orbit coupling, vibrations, multiplets and the hole's lifetime are left out.

Ordering of polymorph F1: F1-1, C2/c, 24 atoms, standing for orderings with 100% of the polymorph's weight at 300 K. Taken as metals: USb3Ir2, U3Sb4Ir3, UIr3. Within 0.1 Å F1-1 has the symmetry P-31c, so small splittings between sites which that makes alike may be left over from the relaxation.

Spins in F1-1 are parallel (ferromagnetic), the lowest order found in this cell; in U3Sb4Ir3 are parallel (ferromagnetic), as relaxed, which need not be the lowest order; in UIr3 are parallel (ferromagnetic), as relaxed, which need not be the lowest order. The atoms of F1-1 stay where they were relaxed in another spin order, and ± leaves out relaxing them again. A hole's supercell may have them parallel. No phase here has a Hubbard U.

For reference, U3Sb4Ir3, Sb2Ir and UIr3 are relaxed in the same way and put through the same calculation. They made up the lowest mixture of competing phases at 0 K in the learned potential of the structure search. DFT may favour another mixture, so a sample that split could hold other phases, with other spectra.

## USb3Ir2, polymorph F1, ordering F1-1

Within 0.02 Å its space group is C2/c, and its cell of 24 atoms has these vectors in Å, which fix x, y and z: a₁ = (0.0030, 0.0000, -7.1839); a₂ = (-9.1799, 0.0000, 0.0000); a₃ = (-4.5899, 7.9630, 0.0000). Each atom's number in VASP's tables for this cell (a supercell has its own), its site and its fractional coordinates are:

```
  1 Sb1   0.83571 0.05290 0.32826
  2 Sb2   0.33474 0.88548 0.41217
  3 Sb2   0.69359 0.64168 0.41238
  4 Sb1   0.69257 0.88647 0.67214
  5 Sb1   0.19257 0.55861 0.32786
  6 Sb3   0.33586 0.64150 0.91709
  7 Sb3   0.83586 0.55858 0.08291
  8 Sb3   0.69273 0.38087 0.91701
  9 Sb1   0.33571 0.38115 0.67174
 10 Sb2   0.19359 0.05406 0.58762
 11 Sb2   0.83474 0.29765 0.58783
 12 Sb3   0.19273 0.29788 0.08299
 13 Ir1   0.01481 0.81849 0.84739
 14 Ir1   0.01375 0.27309 0.84767
 15 Ir2   0.51402 0.11854 0.70225
 16 Ir2   0.01402 0.82079 0.29776
 17 Ir1   0.51375 0.12076 0.15233
 18 Ir1   0.51481 0.66588 0.15261
 19 Ir3   0.01420 0.30351 0.33262
 20 Ir3   0.51420 0.63613 0.66738
 21 U1    0.76478 0.96960 0.00023
 22 U2    0.51417 0.30283 0.33426
 23 U2    0.01417 0.63708 0.66574
 24 U1    0.26478 0.96983 0.99977
```

| Site | Atoms in the cell | Neighbours (within 1.2 times either atom's nearest, as they are or scaled by covalent radii, with no atom but hydrogen between; a cation among anions lists only those) |
| --- | --- | --- |
| Sb1 | 4 | 3 Ir at 2.62–2.71 Å; 1 Sb at 2.93 Å; 3 U at 3.28–3.74 Å |
| Sb2 | 4 | 3 Ir at 2.62–2.72 Å; 1 Sb at 2.92 Å; 3 U at 3.26–3.76 Å |
| Sb3 | 4 | 3 Ir at 2.62–2.71 Å; 1 Sb at 2.92 Å; 3 U at 3.28–3.76 Å |
| Ir1 | 4 | 4 Sb at 2.62–2.71 Å; 3 U at 2.89–3.01 Å |
| Ir2 | 2 | 4 Sb at 2.62–2.72 Å; 3 U at 2.93–2.98 Å |
| Ir3 | 2 | 6 Sb at 2.65 Å; 2 U at 3.59 Å |
| U1 | 2 | 6 Ir at 2.97–3.01 Å; 6 Sb at 3.49–3.51 Å; 2 U at 3.59 Å |
| U2 | 2 | 3 Ir at 2.89–2.93 Å; 6 Sb at 3.26–3.28 Å; 2 Ir at 3.59 Å; 6 Sb at 3.74–3.76 Å |

Its holes are made in a supercell of 48 atoms, in which a hole's images lie at least 9.2 Å away. It has no gap, so the electron stays in the cell, at the Fermi level.

A hole in Sb3's 1s shell, on a 4×3×3 mesh, with a net moment of 22 μB before it. The settings with the hole are below, and then the last cycles without it and with it.

```
ENCUT = 450
LREAL = Auto
NBANDS = 223
ISMEAR = 0
SIGMA = 0.1
ISPIN = 2
NELECT = 387.0
METAGGA = R2SCAN
ICORELEVEL = 2
CLNT = 1
CLN = 1
CLL = 0
CLZ = 1

       N       E                     dE             d eps       ncg     rms          rms(c)
DAV:  47    -0.212104262902E+04   -0.13877E-03   -0.10605E-03 18540   0.672E-02    0.193E-02
DAV:  48    -0.212104267266E+04   -0.43647E-04   -0.31901E-04 15735   0.479E-02
   1 F= -.21210427E+04 E0= -.21209887E+04  d E =-.107883E+00  mag=    21.7229
the core state eigenenergies are
   1-  1s -30405.7057  2s  -4641.1591  2p  -4171.4773  3s   -910.0857  3p   -755.7751
       3d   -520.4261  4s   -143.1217  4p    -95.3648

       N       E                     dE             d eps       ncg     rms          rms(c)
DAV:  17    -0.188505772289E+04   -0.12742E-04   -0.62782E-04 23825   0.887E-02    0.881E-02
DAV:  18    -0.188505774790E+04   -0.25011E-04   -0.22910E-04 16230   0.654E-02
   1 F= -.18850577E+04 E0= -.18850017E+04  d E =-.112126E+00  mag=    21.7784
```

The transitions use 840 bands on a 5×4×4 mesh, and are amplified 4e+07 times. These are VASP's rows round the strongest, with the energy in eV on its own scale and ε₂ along xx, yy and zz, cut of the off-diagonal columns, which aren't used:

```
  30309.886143249263      0.597633803732      0.433022001826      0.537886110958
  30309.910997799041      0.636895992179      0.448810531591      0.538323051438
  30309.935852348819      0.652402504817      0.448714628571      0.532992643271
  30309.960706898597      0.645269302492      0.438062412256      0.553533311165
  30309.985561448375      0.640942228765      0.430829209289      0.594440343932
  30310.010415998153      0.650649398676      0.439452566402      0.627397826213
  30310.035270547934      0.657413864780      0.460675086518      0.638678144614
  30310.060125097712      0.647140890228      0.470271864950      0.629362470026
  30310.084979647490      0.626347219359      0.461280565905      0.616342933184
  30310.109834197268      0.602381395898      0.458988952624      0.621247903452
  30310.134688747046      0.577927358161      0.478595119640      0.639588937643
  30310.159543296824      0.555236351306      0.504795824970      0.650622974212
  30310.184397846602      0.530351014055      0.521487572136      0.648577178127
```

In the strongest row the mean of xx, yy and zz is 0.586, so before any further broadening σ = 30310.0 eV × (0.586/4e+07) × 1050 Å³/(ħc = 1973.3 eV Å) = 0.0236 Mb, as 1 Å² is 100 Mb. The table's scale differs from the bands' by a constant, and on theirs that row is at 11.61 eV.

With the PAW file's arbitrary constant, the hole changes the energy by (-1885.002) − (-2120.989) = 235.987 eV, and the lowest empty level is at 9.681 eV, with the Fermi level at 9.683. So on the scale with that constant, which isn't the photon's energy, the transitions begin at 235.985 eV. This site stands for Sb1, Sb2, Sb3.

## U3Sb4Ir3, a competing phase

It has no runs with a core hole.

## Sb2Ir, a competing phase

Within 0.02 Å its space group is P21/c, and its cell of 12 atoms has these vectors in Å, which fix x, y and z: a₁ = (0.0000, -6.5769, 0.0000); a₂ = (-6.6265, 0.0000, -0.0099); a₃ = (2.8382, 0.0000, -6.1011). Each atom's number in VASP's tables for this cell (a supercell has its own), its site and its fractional coordinates are:

```
  1 Sb1   0.13373 0.14978 0.87802
  2 Sb1   0.63373 0.85022 0.62198
  3 Sb1   0.86627 0.85022 0.12198
  4 Sb1   0.36627 0.14978 0.37802
  5 Sb2   0.63717 0.34447 0.17830
  6 Sb2   0.13717 0.65553 0.32170
  7 Sb2   0.36283 0.65553 0.82170
  8 Sb2   0.86283 0.34447 0.67830
  9 Ir1   0.49908 0.27121 0.79056
 10 Ir1   0.99908 0.72879 0.70944
 11 Ir1   0.50092 0.72879 0.20944
 12 Ir1   0.00092 0.27121 0.29056
```

| Site | Atoms in the cell | Neighbours (within 1.2 times either atom's nearest, as they are or scaled by covalent radii, with no atom but hydrogen between; a cation among anions lists only those) |
| --- | --- | --- |
| Sb1 | 4 | 3 Ir at 2.68–2.69 Å; 1 Sb at 2.85 Å |
| Sb2 | 4 | 3 Ir at 2.61–2.62 Å; 1 Sb at 2.85 Å |
| Ir1 | 4 | 6 Sb at 2.61–2.69 Å |

Its holes are made in a supercell of 36 atoms, in which a hole's images lie at least 9.3 Å away. The electron leaves the cell, whose charge a uniform background cancels.

With this electronic permittivity, from r²SCAN for independent particles, the images' energy is 0.107 eV.

```
  frequency dependent      REAL DIELECTRIC FUNCTION (independent particle, no local field effects) density-density
     E(ev)        X           Y           Z          XY          YZ          ZX
  --------------------------------------------------------------------------------------------------------------
    0.000000   20.060291   22.273686   19.789380    0.000000    0.000000   -0.278901
```

A hole in Sb1's 1s shell, on a 3×3×3 mesh. The settings with the hole are below, and then the last cycles without it and with it.

```
ENCUT = 450
LREAL = Auto
NBANDS = 127
ISMEAR = 0
SIGMA = 0.03
NELECT = 238.0
METAGGA = R2SCAN
ICORELEVEL = 2
CLNT = 1
CLN = 1
CLL = 0
CLZ = 1

       N       E                     dE             d eps       ncg     rms          rms(c)
DAV:   6    -0.126153218266E+04   -0.16115E-03   -0.71727E-04  5326   0.148E-01    0.534E-02
DAV:   7    -0.126153217563E+04    0.70337E-05   -0.34056E-05  2328   0.573E-02
   1 F= -.12615322E+04 E0= -.12615322E+04  d E =-.120455E-17
the core state eigenenergies are
   1-  1s -30406.6650  2s  -4642.1104  2p  -4172.4296  3s   -911.0269  3p   -756.7163
       3d   -521.3681  4s   -144.0468  4p    -96.2883

       N       E                     dE             d eps       ncg     rms          rms(c)
DAV:  11    -0.103420315226E+04   -0.32977E-04   -0.43789E-04  3698   0.726E-02    0.599E-02
DAV:  12    -0.103420312625E+04    0.26018E-04   -0.10368E-04  2898   0.112E-01
   1 F= -.10342031E+04 E0= -.10342031E+04  d E =-.858788E-27
```

The transitions use 576 bands on a 3×3×3 mesh, and are amplified 4e+07 times. These are VASP's rows round the strongest, with the energy in eV on its own scale and ε₂ along xx, yy and zz, cut of the off-diagonal columns, which aren't used:

```
  30309.353447808109      0.786344376298      0.515400839267      1.118547963736
  30309.378258870991      0.699697184728      0.633293391183      1.405350869332
  30309.403069933873      0.573706721106      0.681012719451      1.498244339364
  30309.427880996755      0.539060731455      0.733324153131      1.510096838311
  30309.452692059636      0.641853181309      0.896686625930      1.487091528855
  30309.477503122518      0.849645585168      1.118545165421      1.317640203575
  30309.502314185400      1.116668270498      1.198671718639      0.995890751639
  30309.527125248282      1.323061263844      1.051337300689      0.699865948505
  30309.551936311163      1.316303925382      0.800896150065      0.605050811182
  30309.576747374045      1.119620338244      0.571778129848      0.740661869676
  30309.601558436927      0.893859221384      0.409008275612      0.972190634139
  30309.626369499809      0.735332839971      0.364924635144      1.105396591799
  30309.651180562691      0.698020166773      0.481984952114      1.088507837670
```

In the strongest row the mean of xx, yy and zz is 1.1, so before any further broadening σ = 30309.5 eV × (1.1/4e+07) × 798 Å³/(ħc = 1973.3 eV Å) = 0.0338 Mb, as 1 Å² is 100 Mb. The table's scale differs from the bands' by a constant, and on theirs that row is at 11.08 eV.

With the PAW file's arbitrary constant, the hole changes the energy by (-1034.203) − (-1261.532) = 227.329 eV, and the lowest empty level is at 8.980 eV. So on the scale with that constant, which isn't the photon's energy, the transitions begin at 236.309 eV. This site stands for Sb1, Sb2.

## UIr3, a competing phase

Within 0.02 Å its space group is Pm-3m, and its cell of 4 atoms has these vectors in Å, which fix x, y and z: a₁ = (4.0188, 0.0000, 0.0000); a₂ = (0.0000, 4.0188, 0.0000); a₃ = (0.0000, 0.0000, 4.0188). Each atom's number in VASP's tables for this cell (a supercell has its own), its site and its fractional coordinates are:

```
  1 Ir1   0.00000 0.50000 0.50000
  2 Ir1   0.50000 0.00000 0.50000
  3 Ir1   0.50000 0.50000 0.00000
  4 U1    0.00000 0.00000 0.00000
```

| Site | Atoms in the cell | Neighbours (within 1.2 times either atom's nearest, as they are or scaled by covalent radii, with no atom but hydrogen between; a cation among anions lists only those) |
| --- | --- | --- |
| Ir1 | 3 | 8 Ir at 2.84 Å; 4 U at 2.84 Å |
| U1 | 1 | 12 Ir at 2.84 Å |

Its holes are made in a supercell of 36 atoms, in which a hole's images lie at least 9.0 Å away. It has no gap, so the electron stays in the cell, at the Fermi level.

## The spectra

Each is the mean over directions and sites, broadened by a Gaussian of 0.7 eV and a Lorentzian of 0.4 eV. Energies are counted from where the reference's curve first reaches half its greatest height. Two crystals' maxima need not be the same features. So the reference's whole curve is moved, in steps of 0.01 eV up to 4 either way, and scaled, until it fits the other best by least squares, leaving out the last 4 eV. The misfit is the root mean square of what is left, as a share of the curve's own, and the shift is given only where that is under 15%. Transitions are kept up to 20 eV above the lowest empty level, or until bands run out, so an edge with weak low states ends soon after its main peak. A charged cell's images would raise a tightly bound final state by their energy and lower a free one by as much, so they aren't corrected for. The error bar is the largest of the difference between two crystals' image energies, the fit's own uncertainty, taken as half the range of shifts whose misfit is within a tenth of the best, and the spectra's step of 0.05 eV. Ir's edge in USb3Ir2 wasn't calculated. U's edge in USb3Ir2 wasn't calculated. Sb's edge in U3Sb4Ir3 has no result. In F1-1 these sites' edges stand in for their element's other sites: Sb3 (of 3 sites).

### Sb

The curves' zero, the half height of Sb2Ir's, lies at 236.78 eV on the scale with the file's constant. The cross-sections are in Mb per atom.

| Energy (eV) | USb3Ir2 (F1) | Sb2Ir |
| --- | --- | --- |
| -3.80 | 0.000124 | 0.000154 |
| -3.55 | 0.000147 | 0.000182 |
| -3.30 | 0.000175 | 0.000215 |
| -3.05 | 0.000209 | 0.000253 |
| -2.80 | 0.000251 | 0.000301 |
| -2.55 | 0.000303 | 0.000362 |
| -2.30 | 0.00037 | 0.000449 |
| -2.05 | 0.000464 | 0.00058 |
| -1.80 | 0.000613 | 0.000803 |
| -1.55 | 0.000888 | 0.00115 |
| -1.30 | 0.00144 | 0.00156 |
| -1.05 | 0.00244 | 0.00204 |
| -0.80 | 0.00377 | 0.00292 |
| -0.55 | 0.00508 | 0.00472 |
| -0.30 | 0.00629 | 0.00755 |
| -0.05 | 0.00774 | 0.0109 |
| +0.20 | 0.00974 | 0.0141 |
| +0.45 | 0.0123 | 0.0168 |
| +0.70 | 0.015 | 0.0189 |
| +0.95 | 0.0172 | 0.0204 |
| +1.20 | 0.018 | 0.0216 |
| +1.45 | 0.0175 | 0.0222 |
| +1.70 | 0.0165 | 0.0221 |
| +1.95 | 0.0156 | 0.0207 |
| +2.20 | 0.0153 | 0.0187 |
| +2.45 | 0.0155 | 0.0169 |
| +2.70 | 0.0156 | 0.0157 |
| +2.95 | 0.0152 | 0.015 |
| +3.20 | 0.0145 | 0.0144 |
| +3.45 | 0.0135 | 0.0135 |
| +3.70 | 0.0125 | 0.012 |
| +3.95 | 0.0119 | 0.0098 |
| +4.20 | 0.0117 | 0.00768 |
| +4.45 | 0.0118 | 0.00619 |
| +4.70 | 0.0117 | 0.00553 |
| +4.95 | 0.0113 | 0.00554 |
| +5.20 | 0.0106 | 0.00577 |
| +5.45 | 0.00969 | 0.00593 |
| +5.70 | 0.00885 | 0.00597 |
| +5.95 | 0.00818 | 0.00597 |
| +6.20 | 0.00774 | 0.00603 |
| +6.45 | 0.00762 | 0.00626 |
| +6.70 | 0.00786 | 0.00665 |
| +6.95 | 0.00828 | 0.00709 |
| +7.20 | 0.00856 | 0.00754 |
| +7.45 | 0.00857 | 0.00803 |
| +7.70 | 0.00854 | 0.00853 |
| +7.95 | 0.00864 | 0.00889 |
| +8.20 | 0.00878 | 0.00896 |
| +8.45 | 0.00882 | 0.00884 |
| +8.70 | 0.00878 | 0.00871 |
| +8.95 | 0.00873 | 0.00869 |
| +9.20 | 0.00866 | 0.00871 |
| +9.45 | 0.00857 | 0.00866 |
| +9.70 | 0.00846 | 0.00855 |
| +9.95 | 0.00839 | 0.0085 |
| +10.20 | 0.0084 | 0.00855 |
| +10.45 | 0.0085 | 0.00859 |
| +10.70 | 0.00866 | 0.0086 |
| +10.95 | 0.00878 | 0.00877 |
| +11.20 | 0.00873 | 0.00905 |
| +11.45 | 0.00847 | 0.00916 |
| +11.70 | 0.00819 | 0.00902 |
| +11.95 | 0.00807 | 0.00887 |
| +12.20 | 0.0081 | 0.00888 |
| +12.45 | 0.00817 | 0.00906 |
| +12.70 | 0.00826 | 0.00928 |
| +12.95 | 0.0084 | 0.00937 |
| +13.20 | 0.00854 | 0.00928 |
| +13.45 | 0.00862 | 0.00909 |
| +13.70 | 0.00859 | 0.00884 |
| +13.95 | 0.00848 | 0.00862 |
| +14.20 | 0.00834 | 0.00856 |
| +14.45 | 0.00822 | 0.00865 |
| +14.70 | 0.00813 | 0.00875 |
| +14.95 | 0.00805 | 0.00878 |
| +15.20 | 0.00804 | 0.00879 |
| +15.45 | 0.00808 | 0.00893 |
| +15.70 | 0.00817 | 0.00918 |
| +15.95 | 0.00828 | 0.00937 |
| +16.20 | 0.00836 | 0.00949 |
| +16.45 | 0.00836 | 0.00955 |
| +16.70 | 0.00827 | 0.00946 |
| +16.95 | 0.00818 | 0.0092 |
| +17.20 | 0.0082 | 0.00891 |
| +17.45 | 0.00833 | 0.00874 |
| +17.70 | 0.00847 | 0.00874 |
| +17.95 | 0.0085 | 0.00881 |
| +18.20 |  | 0.00886 |

| Element | Phase | Reference | Up to five most prominent maxima, in eV (height in Mb) | Misfit to the reference (%) | Shift that aligns them (eV) |
| --- | --- | --- | --- | --- | --- |
| Sb | USb3Ir2 (F1) | Sb2Ir | +1.2 (0.018), +8.4 (0.00882), +13.5 (0.00862) | 20.1 | shapes differ |
| Sb | Sb2Ir | Sb2Ir | +1.6 (0.0223), +12.9 (0.00937), +16.4 (0.00955) | the reference |  |

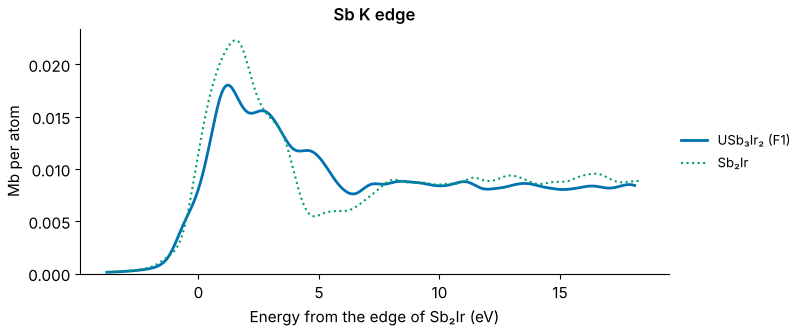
The K edges of a powder of USb3Ir2 (F1) and of its competing phases, with a whole core hole, in r²SCAN. Lines are broadened by a Gaussian of 0.7 eV and a Lorentzian of 0.4 eV. The hole's lifetime isn't included, and would blur a heavy element's edge much more.

## Wall times

Each is the whole time from the start to the converged result. Like runs can differ several times over from one machine to another.

```
VASP, r²SCAN, ground state, a hole in Sb3's 1s and its K edge, USb3Ir2 (F1-1), 48 atoms, 450 eV, 4×3×3 k-points, then 840 bands on 5×4×4: 64.4 min on 60 virtual CPU cores (AMD EPYC)
VASP, r²SCAN, ground state, a hole in Sb1's 1s and its K edge, Sb2Ir, 36 atoms, 450 eV, 3×3×3 k-points, then 576 bands on 3×3×3: 14.7 min on 16 virtual CPU cores (Intel(R) Xeon(R) Processor)
```
